# Inelastic neutron scattering: LiLaYGe3Se9Cl, polymorph F1

The nominal charges in LiLaYGe3Se9Cl are Li +1, La +3, Y +3, Ge +4, Se -2 and Cl -1.

The phonons here are calculated in the learned interatomic potential that was used for the structure search.

A neutron that creates a phonon loses that phonon's energy, so the scattering at each momentum transfer Q maps the spectrum. For one mode of angular frequency ω and eigenvector e, the strength is |Σ b·exp(−Q·U·Q/2)·(Q·e)/√m|²·(n + 1)·ħ/(2ω). Σ runs over the primitive cell's N atoms, b is the natural element's coherent scattering length in pymatgen's table, U the atom's mean square displacement, m its mass and n the mode's occupation. The dynamical matrix is taken at Q with the atoms' positions in its phases, so e already holds the phase factor through which the atoms interfere. S(Q, E) is the sum of the strengths in an energy bin, averaged over the directions of Q, and divided by N and by the bin's width. Modes under 0.1 THz are left out.

Polymorph F1 is an ensemble of orderings. This covers ordering F1-1 (P1, 64 atoms) and ordering F1-4 (P1, 64 atoms), which stand for 84% and 15% of its weight at 300 K, each for itself and for any uncalculated orderings that are assigned to it.

## Ordering F1-1

The phonons are the learned potential's, from a supercell of 1280 atoms. In each of 40 shells of Q, 0.25 1/Å thick, 100 vectors were drawn at random. The table gives S(Q, E) in thousandths of fm² per meV and atom, averaged over ranges of Q in 1/Å. Empty rows are skipped. Below the optical modes the scattering comes from few of the vectors, and is the least sure. Warming fills the low modes, but its thermal factor also weakens every one-phonon line, so the warm spectrum can lie under the cold one at high energies.

| Energy (meV) | 20 K, Q 0 to 2 | 20 K, Q 2 to 4 | 20 K, Q 4 to 6 | 20 K, Q 6 to 8 | 20 K, Q 8 to 10 | 300 K, Q 2 to 10 |
| --- | --- | --- | --- | --- | --- | --- |
| 0.0 to 1.4 | 0.6 | 46.6 | 36.1 | 67.1 | 73.6 | 379.8 |
| 1.4 to 2.8 | 4.0 | 61.7 | 117.5 | 229.6 | 323.4 | 823.9 |
| 2.8 to 4.2 | 9.1 | 107.0 | 258.7 | 450.2 | 684.8 | 1050.5 |
| 4.2 to 5.7 | 8.7 | 91.4 | 214.5 | 366.4 | 599.5 | 755.3 |
| 5.7 to 7.1 | 10.7 | 96.0 | 237.2 | 396.2 | 596.5 | 598.9 |
| 7.1 to 8.5 | 8.8 | 89.8 | 217.2 | 382.0 | 584.7 | 582.7 |
| 8.5 to 9.9 | 8.8 | 94.7 | 215.2 | 410.0 | 627.1 | 571.3 |
| 9.9 to 11.3 | 6.0 | 62.0 | 146.7 | 278.3 | 426.0 | 345.8 |
| 11.3 to 12.7 | 4.4 | 45.7 | 108.8 | 199.4 | 308.7 | 207.3 |
| 12.7 to 14.1 | 3.6 | 40.4 | 102.3 | 187.4 | 294.5 | 196.8 |
| 14.1 to 15.6 | 5.4 | 52.9 | 131.4 | 235.6 | 355.9 | 218.3 |
| 15.6 to 17.0 | 4.1 | 37.4 | 96.3 | 167.1 | 260.6 | 147.6 |
| 17.0 to 18.4 | 3.9 | 25.2 | 67.6 | 124.6 | 184.7 | 94.4 |
| 18.4 to 19.8 | 4.9 | 28.5 | 74.8 | 133.8 | 195.3 | 94.0 |
| 19.8 to 21.2 | 3.1 | 17.4 | 46.2 | 83.5 | 125.7 | 62.6 |
| 21.2 to 22.6 | 3.4 | 16.9 | 44.5 | 82.9 | 123.1 | 57.4 |
| 22.6 to 24.0 | 3.4 | 17.3 | 44.9 | 79.1 | 123.9 | 51.1 |
| 24.0 to 25.5 | 2.9 | 15.7 | 43.6 | 78.9 | 118.2 | 51.0 |
| 25.5 to 26.9 | 3.2 | 17.4 | 49.5 | 90.0 | 136.0 | 61.6 |
| 26.9 to 28.3 | 1.7 | 7.9 | 22.4 | 44.4 | 63.2 | 29.5 |
| 28.3 to 29.7 | 2.1 | 11.4 | 28.4 | 53.7 | 77.7 | 28.5 |
| 29.7 to 31.1 | 3.2 | 12.5 | 37.1 | 72.2 | 107.9 | 43.0 |
| 31.1 to 32.5 | 0.5 | 2.0 | 6.7 | 12.5 | 17.7 | 7.9 |
| 32.5 to 33.9 | 1.6 | 5.7 | 16.2 | 32.7 | 44.7 | 18.2 |
| 33.9 to 35.3 | 1.9 | 7.1 | 22.4 | 39.6 | 56.2 | 21.2 |
| 35.3 to 36.8 | 1.0 | 4.3 | 14.3 | 23.3 | 34.3 | 14.0 |
| 36.8 to 38.2 | 1.3 | 6.5 | 18.1 | 36.1 | 50.8 | 19.6 |
| 38.2 to 39.6 | 1.9 | 6.7 | 21.3 | 38.6 | 56.4 | 22.4 |
| 39.6 to 41.0 | 1.7 | 6.8 | 21.1 | 37.5 | 54.3 | 20.6 |
| 41.0 to 42.4 | 0.6 | 3.9 | 10.3 | 17.2 | 25.1 | 7.9 |
| 42.4 to 43.8 | 0.3 | 2.0 | 4.9 | 7.8 | 10.9 | 3.1 |
| 45.2 to 46.7 | 0.1 | 1.4 | 2.8 | 4.4 | 5.7 | 1.1 |
| 46.7 to 48.1 | 0.1 | 1.2 | 2.4 | 4.1 | 5.4 | 0.7 |
| 53.7 to 55.1 | 0.1 | 1.1 | 2.3 | 3.4 | 4.8 | 0.8 |

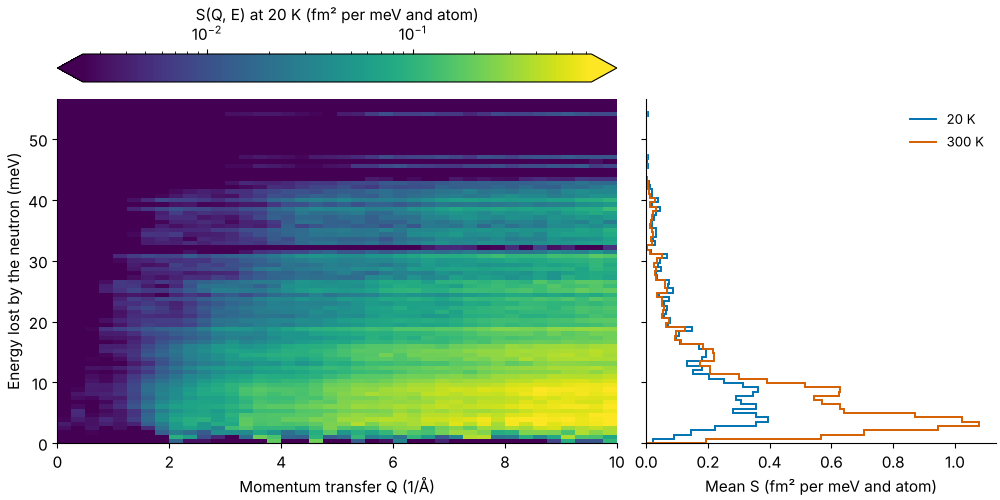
The coherent one-phonon scattering by a powder of ordering F1-1 at 20 K (left, on a logarithmic scale), and its mean over Q from 2 to 10 1/Å at two temperatures (right). The speckle comes from sampling 100 vectors in each shell of Q.

These are the peaks of the mean spectrum at 20 K. A peak is a bin, 0.71 meV wide, that stands over three combined standard errors above the dip between it and any higher one. The search starts after the first bin that lies wholly above 0.1 THz, and at most the ten highest are listed.

| Energy (meV) | THz | S (fm² per meV and atom) | Standard error of S over ten batches of directions |
| --- | --- | --- | --- |
| 3.9 | 0.94 | 0.3949 | ±0.0087 |
| 6.0 | 1.45 | 0.3562 | ±0.0044 |
| 8.8 | 2.14 | 0.3614 | ±0.0023 |
| 12.4 | 2.99 | 0.1798 | ±0.0031 |
| 15.2 | 3.68 | 0.1942 | ±0.0025 |
| 18.7 | 4.53 | 0.1471 | ±0.0015 |
| 20.1 | 4.87 | 0.0782 | ±0.0010 |
| 23.7 | 5.73 | 0.0749 | ±0.0013 |
| 25.1 | 6.07 | 0.0857 | ±0.0017 |
| 30.8 | 7.44 | 0.0689 | ±0.0019 |

## Ordering F1-4

The phonons are the learned potential's, from a supercell of 1344 atoms. In each of 40 shells of Q, 0.25 1/Å thick, 100 vectors were drawn at random. The table gives S(Q, E) in thousandths of fm² per meV and atom, averaged over ranges of Q in 1/Å. Empty rows are skipped. Below the optical modes the scattering comes from few of the vectors, and is the least sure. Warming fills the low modes, but its thermal factor also weakens every one-phonon line, so the warm spectrum can lie under the cold one at high energies.

| Energy (meV) | 20 K, Q 0 to 2 | 20 K, Q 2 to 4 | 20 K, Q 4 to 6 | 20 K, Q 6 to 8 | 20 K, Q 8 to 10 | 300 K, Q 2 to 10 |
| --- | --- | --- | --- | --- | --- | --- |
| 0.0 to 1.4 | 1.0 | 56.1 | 86.4 | 65.7 | 68.1 | 528.3 |
| 1.4 to 2.8 | 3.8 | 60.1 | 117.2 | 235.9 | 346.8 | 842.4 |
| 2.8 to 4.3 | 9.2 | 110.8 | 266.2 | 453.4 | 697.6 | 1048.7 |
| 4.3 to 5.7 | 9.9 | 94.8 | 226.1 | 389.2 | 622.8 | 761.1 |
| 5.7 to 7.1 | 9.8 | 89.2 | 223.5 | 372.5 | 575.4 | 570.9 |
| 7.1 to 8.5 | 9.3 | 94.3 | 222.3 | 399.0 | 600.2 | 596.0 |
| 8.5 to 9.9 | 8.6 | 94.0 | 217.3 | 405.8 | 630.2 | 562.5 |
| 9.9 to 11.3 | 5.6 | 58.5 | 140.1 | 260.3 | 398.9 | 321.9 |
| 11.3 to 12.8 | 4.5 | 46.5 | 110.9 | 205.2 | 312.8 | 209.8 |
| 12.8 to 14.2 | 3.5 | 41.3 | 100.8 | 185.0 | 291.5 | 195.7 |
| 14.2 to 15.6 | 5.0 | 50.2 | 126.5 | 224.8 | 339.1 | 205.2 |
| 15.6 to 17.0 | 4.2 | 37.8 | 96.7 | 170.6 | 263.5 | 147.6 |
| 17.0 to 18.4 | 3.9 | 24.9 | 67.7 | 122.6 | 183.2 | 91.7 |
| 18.4 to 19.8 | 4.7 | 27.4 | 71.1 | 130.4 | 191.0 | 90.7 |
| 19.8 to 21.3 | 3.6 | 20.9 | 53.4 | 96.8 | 142.5 | 68.8 |
| 21.3 to 22.7 | 3.1 | 15.0 | 40.0 | 72.4 | 113.1 | 52.9 |
| 22.7 to 24.1 | 3.2 | 16.0 | 41.7 | 75.1 | 115.3 | 49.5 |
| 24.1 to 25.5 | 3.1 | 16.8 | 47.0 | 85.1 | 125.1 | 52.9 |
| 25.5 to 26.9 | 3.5 | 19.0 | 54.4 | 98.5 | 143.3 | 65.4 |
| 26.9 to 28.3 | 2.1 | 10.2 | 26.5 | 53.2 | 76.3 | 31.0 |
| 28.3 to 29.8 | 1.4 | 7.5 | 19.2 | 36.6 | 55.6 | 21.2 |
| 29.8 to 31.2 | 3.0 | 11.9 | 36.0 | 68.3 | 102.1 | 40.3 |
| 31.2 to 32.6 | 0.7 | 3.2 | 9.9 | 18.6 | 27.3 | 11.4 |
| 32.6 to 34.0 | 1.4 | 5.0 | 14.3 | 28.5 | 39.9 | 16.0 |
| 34.0 to 35.4 | 1.8 | 6.9 | 21.4 | 38.9 | 56.1 | 20.6 |
| 35.4 to 36.8 | 1.0 | 4.2 | 14.1 | 23.2 | 32.8 | 13.6 |
| 36.8 to 38.3 | 1.9 | 8.2 | 23.8 | 46.9 | 63.9 | 25.2 |
| 38.3 to 39.7 | 1.6 | 5.9 | 18.3 | 33.6 | 49.7 | 19.6 |
| 39.7 to 41.1 | 1.6 | 7.1 | 21.4 | 36.1 | 54.1 | 19.3 |
| 41.1 to 42.5 | 0.6 | 3.7 | 9.5 | 16.2 | 22.9 | 7.2 |
| 42.5 to 43.9 | 0.1 | 1.0 | 2.4 | 3.8 | 5.9 | 1.6 |
| 45.4 to 46.8 | 0.1 | 1.4 | 2.9 | 4.5 | 5.8 | 1.1 |
| 46.8 to 48.2 | 0.1 | 1.2 | 2.4 | 4.1 | 5.3 | 0.7 |
| 53.9 to 55.3 | 0.1 | 1.2 | 2.3 | 3.4 | 4.8 | 0.8 |

These are the peaks of the mean spectrum at 20 K. A peak is a bin, 0.71 meV wide, that stands over three combined standard errors above the dip between it and any higher one. The search starts after the first bin that lies wholly above 0.1 THz, and at most the ten highest are listed.

| Energy (meV) | THz | S (fm² per meV and atom) | Standard error of S over ten batches of directions |
| --- | --- | --- | --- |
| 3.9 | 0.94 | 0.4066 | ±0.0058 |
| 6.0 | 1.46 | 0.3744 | ±0.0062 |
| 8.1 | 1.97 | 0.3557 | ±0.0035 |
| 12.4 | 3.00 | 0.1836 | ±0.0025 |
| 14.5 | 3.51 | 0.1884 | ±0.0032 |
| 18.8 | 4.54 | 0.1425 | ±0.0015 |
| 20.2 | 4.88 | 0.0809 | ±0.0012 |
| 23.7 | 5.74 | 0.0682 | ±0.0012 |
| 25.9 | 6.25 | 0.0846 | ±0.0012 |
| 30.1 | 7.28 | 0.0556 | ±0.0013 |

## Limits

As a test, six supercells were drawn from the harmonic phonons' own distribution of displacements, with zero-point motion. This is the rms force that the harmonic constants miss in them, as a share of the whole, at the first of 100, 300 and 600 K where it passes 40%. The test's supercell is smaller than the phonons', and has harmonic constants of its own. A large share need not shift an element's mean frequency much.

| T (K) | All atoms of ordering F1-1 | Li | Cl | Ge | Se | Y | La |
| --- | --- | --- | --- | --- | --- | --- | --- |
| 300 | 23% | 43% | 35% | 20% | 23% | 27% | 27% |

| T (K) | All atoms of ordering F1-4 | Li | Cl | Ge | Se | Y | La |
| --- | --- | --- | --- | --- | --- | --- | --- |
| 300 | 25% | 45% | 38% | 21% | 24% | 37% | 26% |
| 600 | 43% | 87% | 83% | 27% | 31% | 41% | 32% |

The bars cover the sampling alone. Incoherent scattering, absorption, scattering by several phonons and the modes' widths are left out, as is which Q and E an instrument can reach. For Li in ordering F1-1 43% of the rms force isn't harmonic at 300 K, so that element's motion is rough from there. In ordering F1-4 43% of the rms force at 600 K isn't harmonic, so its values at that temperature and above are rough. For Li in ordering F1-4 45% of the rms force isn't harmonic at 300 K, so that element's motion is rough from there. No separate long-range electric term is added to the phonons, so the splitting of longitudinal from transverse optical modes is missing at Γ and rough near it.
